# The vibrations of NaTi3Al3Br4Cl18

The nominal charges in NaTi3Al3Br4Cl18 are Na +1, Ti +4, Al +3, Br -1 and Cl -1. These are the harmonic vibrations of its low states, in a learned interatomic potential.

## S1, at 0.0 meV/atom

Harmonic phonons, in a supercell of 58 atoms: the mean frequency is 5.62 THz and the highest 17.98 THz.
This small supercell only interpolates most wave vectors, so imaginary modes in it are weak evidence of instability. They came out at q = (0.5, 0.5, 0.5), 1.22i THz (its cell is too large to follow); q = (0.5, 0, 0.5), 1.18i THz (its cell is too large to follow); q = (0.5, 0.5, 0), 1.14i THz (its cell is too large to follow); q = (0, 0.5, 0.5), 1.08i THz (its cell is too large to follow).
On the mesh, 2.7% of the modes came out below 0.3i THz. Imaginary modes count as real in what follows.
The zero-point energy is 35.1 meV/atom. The vibrational free energy is -38.1 meV/atom at 300 K and -382.1 at 900 K, with entropies of 4.82 and 7.97 k per atom.

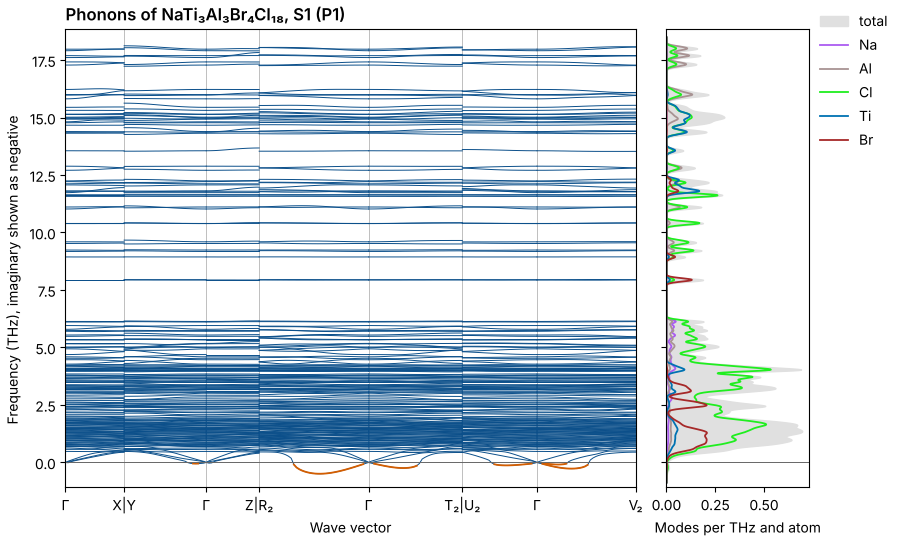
The phonon dispersion of S1, the lowest state, and its density of states by element, from finite displacements in a supercell of 464 atoms in the learned potential, with no splitting of longitudinal and transverse optical modes at Γ. A branch dips to 0.50i THz, but only where it is interpolated: at the wave vectors that the supercell holds, none is imaginary. The search's smaller supercell had given 1.22i THz at q = (0.5, 0.5, 0.5), which this one doesn't bear out. The top tenth of the frequency range, which ends near 18.1 THz, is 67% Al and 33% Cl by kinetic energy, and the lowest 15% of the modes are 54% Cl and 34% Br.

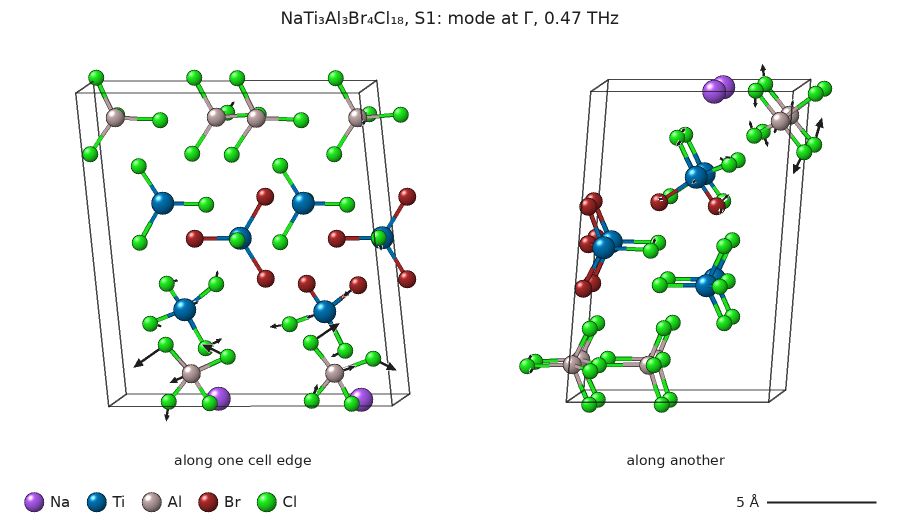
The lowest optical mode at Γ, in S1: 0.47 THz (16 cm⁻¹). By kinetic energy it is 78% Cl and 11% Br. The arrows give the atoms' displacements, much enlarged and seen along two edges of the cell. Those under 15% of the largest are left out.

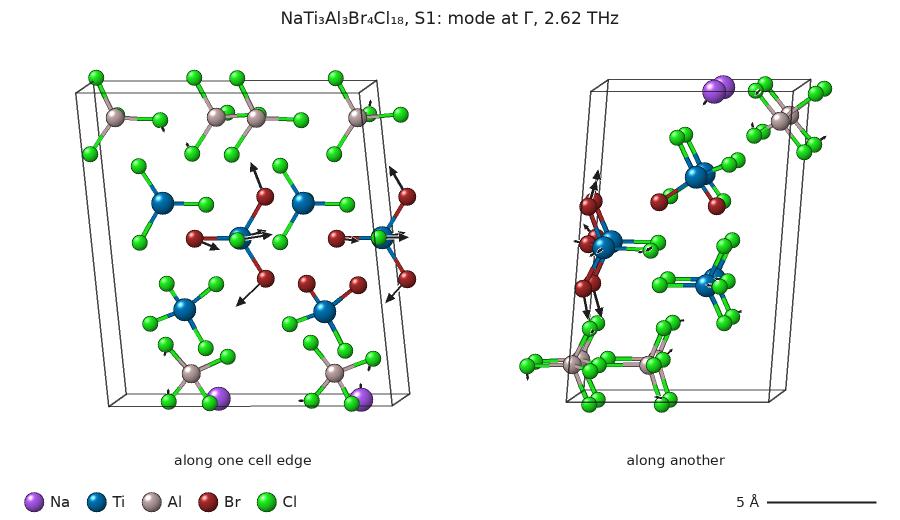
The mode at Γ in which Br carries most of the motion, in S1: 2.62 THz (87 cm⁻¹). By kinetic energy it is 76% Br and 18% Cl. The arrows give the atoms' displacements, much enlarged and seen along two edges of the cell. Those under 15% of the largest are left out.

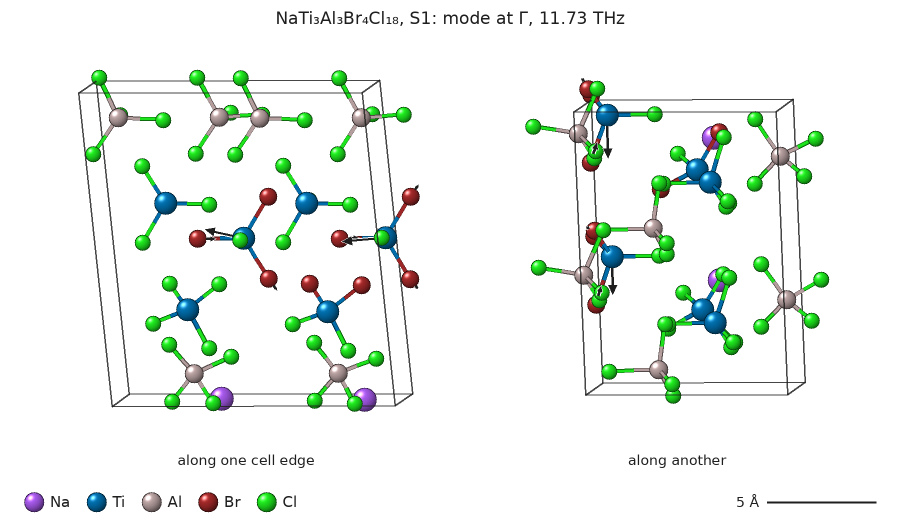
The mode at Γ in which Ti carries most of the motion, in S1: 11.73 THz (391 cm⁻¹). By kinetic energy it is 73% Ti and 27% Br. The arrows give the atoms' displacements, much enlarged and seen along two edges of the cell. Those under 15% of the largest are left out.

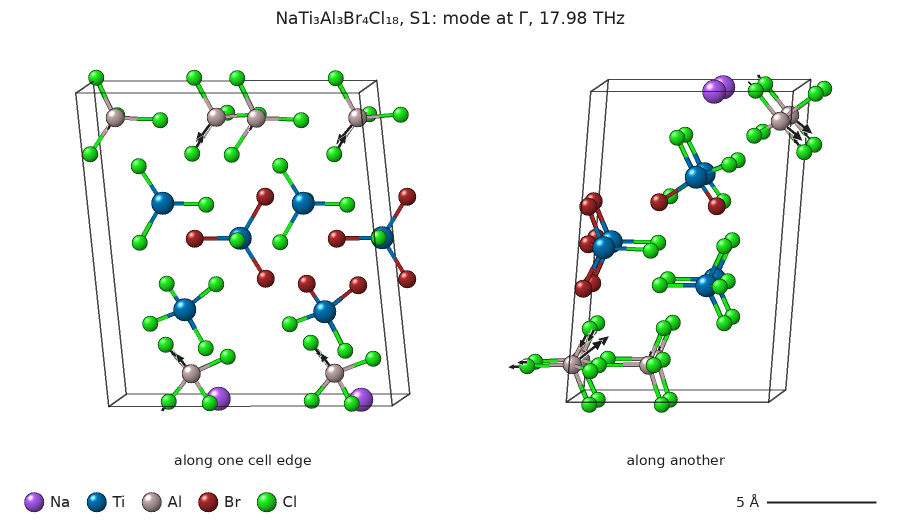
The highest mode at Γ, in S1: 17.98 THz (600 cm⁻¹). By kinetic energy it is 68% Al and 32% Cl. The arrows give the atoms' displacements, much enlarged and seen along two edges of the cell. Those under 15% of the largest are left out.

## S9, at +0.1 meV/atom

Harmonic phonons, in a supercell of 116 atoms: the mean frequency is 5.67 THz and the highest 18.04 THz.
At the few wave vectors tested for instability, no mode lies below 0.3i THz.
On the mesh, 0.1% of the modes came out below 0.3i THz. Imaginary modes count as real in what follows.
The zero-point energy is 35.2 meV/atom. The vibrational free energy is -36.7 meV/atom at 300 K and -378.0 at 900 K, with entropies of 4.77 and 7.91 k per atom.

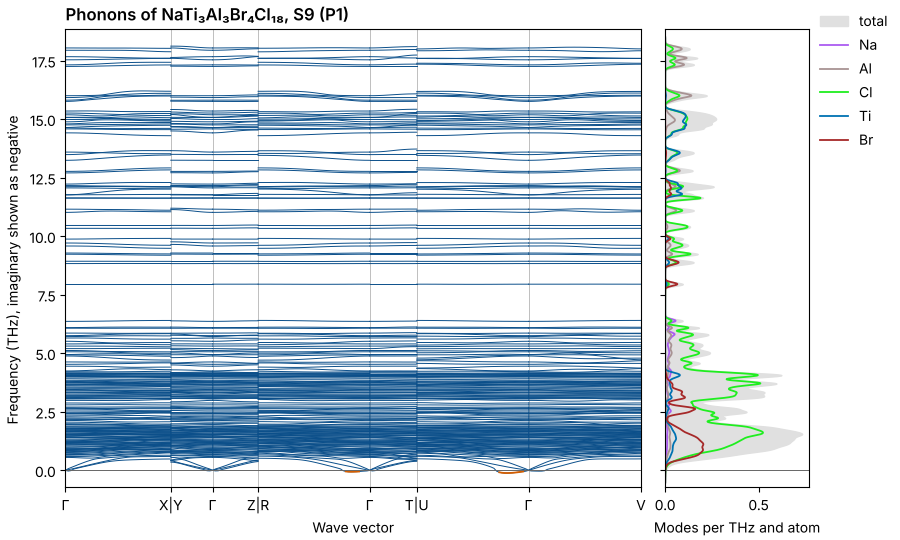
The phonon dispersion of S9, at +0.1 meV/atom, and its density of states by element, from finite displacements in a supercell of 928 atoms in the learned potential, with no splitting of longitudinal and transverse optical modes at Γ. A branch dips to 0.12i THz, but only where it is interpolated: at the wave vectors that the supercell holds, none is imaginary. The top tenth of the frequency range, which ends near 18.1 THz, is 67% Al and 33% Cl by kinetic energy, and the lowest 15% of the modes are 50% Cl and 36% Br.
